# The orderings of Na5Zn3CuSi3Se3Cl18 on framework F4

The nominal charges in Na5Zn3CuSi3Se3Cl18 are Na +1, Zn +2, Cu +1, Si +4, Se -2 and Cl -1. This lists ways in which its elements can be arranged on one framework, each relaxed, atoms and cell together. These energies come from a learned interatomic potential, not from DFT, and are for static structures at zero pressure.

Framework F4 was taken from state S1155. In its cell of 33 atoms, Na and Cu share sites, which gives 6 arrangements. With the shared sites taken as alike it has space group P1, and 1 symmetry operations map the cell on itself. Symmetry leaves 6 distinct ones, and all were relaxed. In 1 the atoms left the framework as they relaxed.

The mean cell, in Å and degrees: a 5.895, b 7.826, c 19.448, α 87.8, β 97.0, γ 81.3
Its other atoms, in fractional coordinates:
Zn 0.470 0.006 0.912
Zn 0.976 0.018 0.568
Zn 0.089 0.981 0.245
Si 0.274 0.345 0.004
Si 0.948 0.661 0.676
Si 0.056 0.614 0.341
Se 0.189 0.088 0.993
Se 0.853 0.940 0.680
Se 0.907 0.883 0.343
Cl 0.744 0.817 0.982
Cl 0.134 0.515 0.922
Cl 0.618 0.368 0.016
Cl 0.572 0.216 0.844
Cl 0.345 0.826 0.830
Cl 0.855 0.519 0.754
Cl 0.231 0.203 0.605
Cl 0.298 0.585 0.681
Cl 0.805 0.569 0.586
Cl 0.220 0.812 0.519
Cl 0.686 0.159 0.490
Cl 0.976 0.452 0.416
Cl 0.341 0.147 0.298
Cl 0.950 0.511 0.248
Cl 0.413 0.569 0.353
Cl 0.314 0.790 0.186
Cl 0.796 0.138 0.170
Cl 0.155 0.453 0.090
The shared sites:
1 0.629 0.567 0.897
2 0.389 0.045 0.728
3 0.316 0.464 0.541
4 0.400 0.980 0.421
5 0.481 0.399 0.220
6 0.548 0.938 0.103

Each line gives the elements on the shared sites in that order, the space group before relaxing if it isn't P1, the number of arrangements that symmetry makes the same as this one, the relaxed volume in Å³/atom, and the energy in meV per atom above the lowest state of Na5Zn3CuSi3Se3Cl18 that the search found. 

Na Cu Na Na Na Na, ×1, 26.43, +35.0
Na Na Na Na Cu Na, ×1, 27.21, +30.1, left the framework
Na Na Na Cu Na Na, ×1, 26.54, +39.6
Na Na Na Na Na Cu, ×1, 26.34, +34.9
Na Na Cu Na Na Na, ×1, 26.87, +42.2
Cu Na Na Na Na Na, ×1, 26.75, +45.2

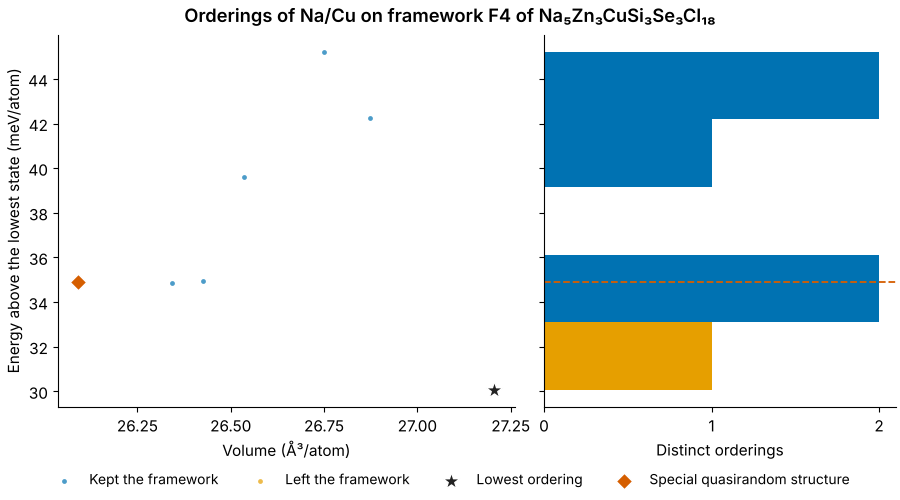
The 6 distinct orderings of Na/Cu in the 33-atom cell of framework F4 lie from +30.1 to +45.2 meV/atom once relaxed. The special quasirandom structure lies at +34.9. The mean over all arrangements is +37.8. In 1 the atoms left the framework.
